# Isotope shifts of the vibrations: Np5Ge4F28, polymorph S4

The nominal charges in Np5Ge4F28 are Np +4, Ge +2 and F -1.

## Ordering F3-1 (P1)

It stands for 89% of the polymorph at 300 K. Its modes are its own, so what follows isn't averaged with other orderings.

The modes are from r²SCAN+rVV10 with a Hubbard U of 3.13 eV on Np, in our DFT code. The log of the vibrations tells of the spins and the U.

Changing an isotope changes the masses and leaves the force constants alone, so the shifts show which atoms each line belongs to. The dynamical matrix was built again from the force constants that were calculated for the vibrations at Γ, with each of the elements below in turn given another mass, and modes were paired by the overlap of their eigenvectors. A star marks a pair whose squared overlap is under 0.7, where the new mass mixes neighbouring modes and the shift means little. The masses are physical constants.

| Element | Usual mass (amu) | Substituted mass (amu) |
| --- | --- | --- |
| Ge | 72.630 | 75.921 |

| cm⁻¹ | Symmetry | Ge's share (%), and shift with ⁷⁶Ge (cm⁻¹) |
| --- | --- | --- |
| 31.3 | A | 12, -0.09 |
| 36.5 | A | 7, -0.06 |
| 41.6 | A | 18, -0.17 |
| 43.3 | A | 16, -0.17 |
| 46.5 | A | 24, -0.25 |
| 52.3 | A | 44, -0.51 |
| 55.6 | A | 42, -0.52 |
| 61.8 | A | 40, -0.55 |
| 66.3 | A | 16, -0.24 |
| 70.8 | A | 18, -0.28 |
| 75.1 | A | 14, -0.25 |
| 80.7 | A | 27, -0.50 |
| 82.7 | A | 24, -0.46 |
| 87.9 | A | 18, -0.34 |
| 89.9 | A | 18, -0.36 |
| 92.5 | A | 12, -0.26 |
| 95.5 | A | 19, -0.40 |
| 99.6 | A | 25, -0.57 |
| 101.7 | A | 9, -0.21 |
| 105.5 | A | 12, -0.27 |
| 109.2 | A | 23, -0.56 |
| 111.9 | A | 5, -0.11 |
| 113.8 | A | 19, -0.50 |
| 116.4 | A | 16, -0.40 |
| 117.3 | A | 11, -0.32 |
| 120.0 | A | 27, -0.73 |
| 122.4 | A | 12, -0.35 |
| 125.8 | A | 17, -0.47 |
| 129.7 | A | 14, -0.41 |
| 131.5 | A | 12, -0.35 |
| 133.8 | A | 5, -0.15 |
| 137.1 | A | 24, -0.73 |
| 140.1 | A | 20, -0.62 |
| 143.4 | A | 11, -0.37 |
| 143.8 | A | 13, -0.40 |
| 145.8 | A | 7, -0.21 |
| 151.4 | A | 8, -0.25 |
| 154.4 | A | 9, -0.31 |
| 156.2 | A | 11, -0.37 |
| 161.8 | A | 6, -0.20 |
| 164.4 | A | 7, -0.26 |
| 166.3 | A | 12, -0.42 |
| 171.3 | A | 10, -0.38 |
| 174.3 | A | 15, -0.59 |
| 176.1 | A | 20, -0.77 |
| 181.4 | A | 6, -0.25 |
| 182.8 | A | 8, -0.33 |
| 189.7 | A | 12, -0.70 |
| 191.3 | A | 25, -0.87 |
| 193.6 | A | 11, -0.45 |
| 194.8 | A | 7, -0.27 |
| 201.6 | A | 4, -0.20 |
| 201.8 | A | 9, -0.40 |
| 205.1 | A | 11, -0.46 |
| 211.3 | A | 4, -0.18 |
| 213.8 | A | 9, -0.40 |
| 219.1 | A | 4, -0.19 |
| 220.8 | A | 7, -0.36 |
| 223.3 | A | 7, -0.35 |
| 232.5 | A | 5, -0.24 |
| 236.5 | A | 4, -0.10* |
| 237.2 | A | 17, -1.01* |
| 239.7 | A | 11, -0.57 |
| 247.5 | A | 6, -0.33 |
| 252.1 | A | 13, -0.69 |
| 255.1 | A | 5, -0.30 |
| 257.9 | A | 5, -0.25 |
| 261.9 | A | 4, -0.21 |
| 266.1 | A | 6, -0.34 |
| 266.8 | A | 5, -0.26 |
| 274.5 | A | 3, -0.21 |
| 275.8 | A | 6, -0.34 |
| 280.0 | A | 5, -0.29 |
| 289.2 | A | 3, -0.19 |
| 290.8 | A | 2, -0.12 |
| 303.5 | A | 5, -0.36 |
| 307.2 | A | 4, -0.27 |
| 312.4 | A | 11, -0.76 |
| 313.6 | A | 5, -0.34 |
| 320.5 | A | 5, -0.34 |
| 331.3 | A | 5, -0.34 |
| 337.4 | A | 2, -0.12 |
| 351.1 | A | 1, -0.05 |
| 356.3 | A | 2, -0.16 |
| 364.0 | A | 2, -0.16 |
| 365.6 | A | 6, -0.49 |
| 372.6 | A | 1, -0.09 |
| 375.5 | A | 2, -0.13 |
| 382.1 | A | 1, -0.08 |
| 389.4 | A | 4, -0.35 |
| 396.8 | A | 7, -0.60 |
| 404.5 | A | 4, -0.44 |
| 405.5 | A | 9, -0.75 |
| 408.4 | A | 5, -0.44 |
| 416.9 | A | 10, -0.85 |
| 420.8 | A | 6, -0.50 |
| 435.2 | A | 14, -1.34 |
| 454.1 | A | 5, -0.52 |
| 461.0 | A | 3, -0.25 |
| 470.6 | A | 7, -0.69 |
| 499.1 | A | 10, -1.05 |
| 518.0 | A | 15, -1.67 |
| 534.5 | A | 13, -1.54 |
| 553.8 | A | 3, -0.34 |
| 562.1 | A | 4, -0.49 |
| 574.0 | A | 6, -0.66 |
| 588.9 | A | 4, -0.46 |
| 594.5 | A | 2, -0.24 |

For a small change of mass, or a mode that the element dominates, and unless the mode mixes with a near one of its own symmetry, a shift is close to ω[√(1 − s(1 − m/m′)) − 1], where m and m′ are the two masses and s is the element's share of the kinetic energy. That is exact for a diatomic molecule, and for any mode to first order in the change of mass. For the mode at 518 cm⁻¹ (A) with ⁷⁶Ge that is 518.0 × [√(1 − 0.149 × 0.0434) − 1] = -1.67 cm⁻¹, against -1.67 from the whole matrix. The shifts are harmonic, and leave out the change of volume and the disorder of a mixture of isotopes.

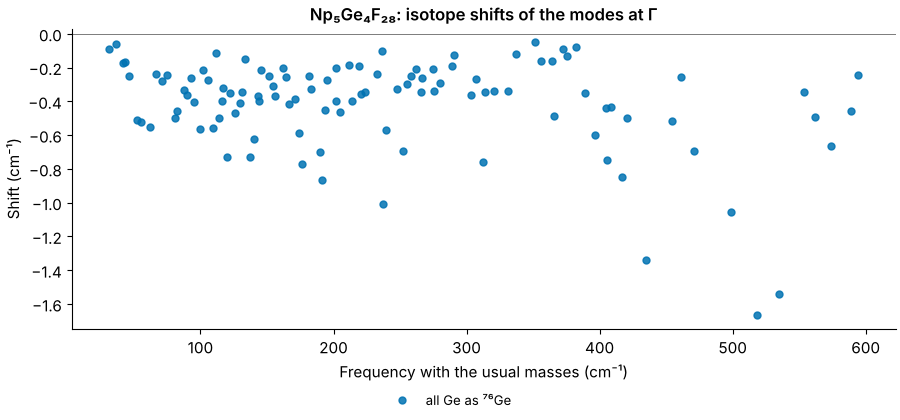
How far each real mode at Γ of ordering F3-1 (P1) moves when all atoms of one element are given another isotope's mass.

## Ordering F3-2 (P1)

It stands for 11% of the polymorph at 300 K. Its modes are its own, so what follows isn't averaged with other orderings. It was relaxed again for the vibrations, and in this relaxation the structure became that of polymorph S11 (no atom is over 0.09 Å from it), so these are S11's values.

The modes are from r²SCAN+rVV10 with a Hubbard U of 3.13 eV on Np, in our DFT code. The log of the vibrations tells of the spins and the U.

Changing an isotope changes the masses and leaves the force constants alone, so the shifts show which atoms each line belongs to. The dynamical matrix was built again from the force constants that were calculated for the vibrations at Γ, with each of the elements below in turn given another mass, and modes were paired by the overlap of their eigenvectors. A star marks a pair whose squared overlap is under 0.7, where the new mass mixes neighbouring modes and the shift means little. The masses are physical constants.

| Element | Usual mass (amu) | Substituted mass (amu) |
| --- | --- | --- |
| Ge | 72.630 | 75.921 |

| cm⁻¹ | Symmetry | Ge's share (%), and shift with ⁷⁶Ge (cm⁻¹) |
| --- | --- | --- |
| 35.8 | A | 12, -0.09 |
| 39.0 | A | 22, -0.20 |
| 43.9 | A | 13, -0.13 |
| 47.4 | A | 27, -0.29 |
| 50.1 | A | 21, -0.23 |
| 53.4 | A | 20, -0.24 |
| 59.8 | A | 28, -0.38 |
| 63.9 | A | 15, -0.21 |
| 65.6 | A | 15, -0.22 |
| 72.7 | A | 29, -0.48 |
| 74.1 | A | 21, -0.34 |
| 76.1 | A | 29, -0.49 |
| 81.2 | A | 20, -0.36 |
| 83.6 | A | 12, -0.23 |
| 87.7 | A | 19, -0.37 |
| 92.5 | A | 26, -0.54 |
| 95.8 | A | 16, -0.34 |
| 98.5 | A | 29, -0.65 |
| 100.7 | A | 20, -0.43 |
| 104.9 | A | 7, -0.19 |
| 107.0 | A | 16, -0.37 |
| 109.3 | A | 25, -0.61 |
| 111.0 | A | 10, -0.24 |
| 113.0 | A | 11, -0.27 |
| 114.7 | A | 14, -0.35 |
| 118.6 | A | 11, -0.29 |
| 122.9 | A | 22, -0.60 |
| 126.1 | A | 15, -0.43 |
| 128.3 | A | 16, -0.46 |
| 130.2 | A | 14, -0.37 |
| 134.2 | A | 8, -0.25 |
| 136.6 | A | 13, -0.40 |
| 138.3 | A | 16, -0.47 |
| 141.0 | A | 11, -0.36 |
| 143.0 | A | 22, -0.68 |
| 143.2 | A | 8, -0.23 |
| 147.0 | A | 11, -0.34 |
| 151.5 | A | 7, -0.23 |
| 156.8 | A | 14, -0.50 |
| 157.8 | A | 7, -0.24 |
| 159.9 | A | 8, -0.27 |
| 163.5 | A | 20, -0.75 |
| 166.9 | A | 17, -0.61 |
| 169.7 | A | 4, -0.14 |
| 175.2 | A | 15, -0.57 |
| 177.0 | A | 17, -0.64 |
| 181.1 | A | 8, -0.29 |
| 182.5 | A | 6, -0.23 |
| 184.5 | A | 10, -0.40 |
| 193.5 | A | 14, -0.59 |
| 196.0 | A | 5, -0.21 |
| 199.1 | A | 14, -0.65 |
| 201.8 | A | 10, -0.40 |
| 205.1 | A | 10, -0.44 |
| 209.1 | A | 8, -0.37 |
| 212.8 | A | 9, -0.43 |
| 216.7 | A | 5, -0.25 |
| 220.7 | A | 4, -0.18 |
| 223.6 | A | 11, -0.51 |
| 226.5 | A | 10, -0.50 |
| 234.9 | A | 7, -0.36 |
| 238.7 | A | 8, -0.40 |
| 241.1 | A | 3, -0.17 |
| 247.9 | A | 7, -0.39 |
| 250.3 | A | 11, -0.61 |
| 253.2 | A | 2, -0.12 |
| 257.8 | A | 6, -0.31 |
| 263.3 | A | 3, -0.19 |
| 268.3 | A | 7, -0.44 |
| 269.2 | A | 9, -0.53 |
| 271.6 | A | 6, -0.30 |
| 274.8 | A | 13, -0.80 |
| 286.4 | A | 8, -0.48 |
| 288.7 | A | 9, -0.56 |
| 293.3 | A | 12, -0.73 |
| 299.9 | A | 5, -0.35 |
| 304.4 | A | 3, -0.17 |
| 313.6 | A | 12, -0.83 |
| 323.6 | A | 3, -0.18 |
| 325.3 | A | 13, -0.93 |
| 331.2 | A | 5, -0.35 |
| 340.0 | A | 9, -0.70 |
| 342.4 | A | 2, -0.14 |
| 348.5 | A | 0, -0.04 |
| 350.0 | A | 2, -0.14 |
| 355.2 | A | 2, -0.15 |
| 359.3 | A | 1, -0.10 |
| 362.4 | A | 4, -0.29 |
| 364.8 | A | 2, -0.18 |
| 375.5 | A | 7, -0.53 |
| 383.5 | A | 5, -0.43 |
| 388.6 | A | 3, -0.28 |
| 394.5 | A | 5, -0.44 |
| 403.2 | A | 4, -0.39 |
| 412.7 | A | 8, -0.70 |
| 413.4 | A | 1, -0.10 |
| 430.1 | A | 13, -1.29 |
| 430.7 | A | 11, -0.98 |
| 443.2 | A | 4, -0.37 |
| 470.7 | A | 5, -0.50 |
| 490.3 | A | 9, -0.99 |
| 516.0 | A | 8, -0.91 |
| 539.7 | A | 6, -0.85 |
| 543.1 | A | 7, -0.69 |
| 559.3 | A | 3, -0.39 |
| 568.3 | A | 2, -0.28 |
| 590.5 | A | 4, -0.49 |
| 593.8 | A | 3, -0.35 |

For a small change of mass, or a mode that the element dominates, and unless the mode mixes with a near one of its own symmetry, a shift is close to ω[√(1 − s(1 − m/m′)) − 1], where m and m′ are the two masses and s is the element's share of the kinetic energy. That is exact for a diatomic molecule, and for any mode to first order in the change of mass. For the mode at 430 cm⁻¹ (A) with ⁷⁶Ge that is 430.1 × [√(1 − 0.134 × 0.0434) − 1] = -1.26 cm⁻¹, against -1.29 from the whole matrix. The shifts are harmonic, and leave out the change of volume and the disorder of a mixture of isotopes.

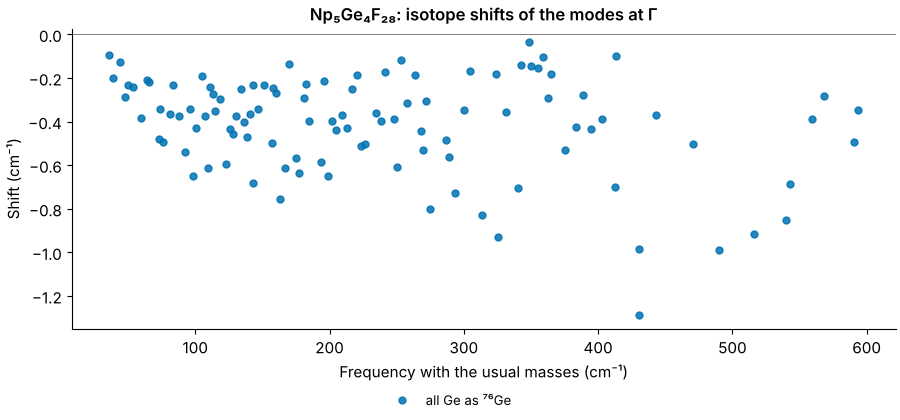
How far each real mode at Γ of ordering F3-2 (P1) moves when all atoms of one element are given another isotope's mass.
